# Adsorption of small molecules: BaTi4Ge8, polymorph S1

BaTi4Ge8 is treated as an alloy, with no charges.

## Set-up

The slabs are cut from polymorph S1, as DFT relaxed it. Its indices are those of the surface energies.

The adsorption energy is E = E_both − E_slab − E_molecule, which is negative where the molecule binds. It bears on how the crystal takes to air, and on its use as a sensor or a catalyst.

The face is (001), on its best cut. It is the upper side of the (001) slab, whose other side differs and isn't searched. It is in a slab of 52 atoms whose surface cell is 7.35 by 7.24 Å at 90.0°, with one molecule in it. The sites are searched in PET-MAD, an open machine-learned potential trained on r²SCAN, with the D3 dispersion correction added. In each try the molecule is turned at random, lowered at a random place until it touches, and relaxed together with 14 of the slab's atoms. Those over 4 Å under the top are held. Water is also started split, as OH and H. A molecule counts as split if its own bonds have changed. After each try the molecule is taken away and the face relaxed again. If that lies over 0.05 eV under the clean face, the molecule has also set off a change of the face, and E_slab is the changed face's energy. A try doesn't count if it gains over 6 eV, if it only swaps an H with the slab, or if the molecule or a piece of it ends over 4.5 Å from the slab.

## The search

PET-MAD returned −314.9180 eV for the clean slab, and the following for the molecules alone.

| Molecule | Energy (eV) | Bonds (Å) |
| --- | --- | --- |
| H₂O | −15.3019 | O–H 0.96, O–H 0.96 |
| CO₂ | −24.7570 | C–O 1.16, C–O 1.16 |
| CO | −16.0395 | O–C 1.13 |
| NH₃ | −20.7768 | N–H 1.01, N–H 1.01, N–H 1.01 |

### H₂O

The contacts are the shortest distance from each of the molecule's elements to the slab, and name the molecule's atom first. The height is its mean above the face's outermost atom.

| Started | Ended | Energy (eV) | E_slab (eV) | Adsorption energy (eV) | Its bonds (Å) | Closest contacts (Å) | Height (Å) | Face's largest move (Å) | Counts |
| --- | --- | --- | --- | --- | --- | --- | --- | --- | --- |
| split | split | −332.2148 | −314.9180 | −1.995 | O–H 0.96 | H–Ba 2.40, O–Ba 2.44 | 1.87 | 0.62 | yes |
| split | split | −332.2147 | −314.9180 | −1.995 | O–H 0.96 | H–Ba 2.41, O–Ba 2.45 | 1.90 | 0.58 | yes |
| split | split | −332.2137 | −314.9180 | −1.994 | O–H 0.96 | H–Ba 2.41, O–Ba 2.45 | 1.90 | 0.59 | yes |
| split | split | −332.2137 | −314.9180 | −1.994 | O–H 0.96 | H–Ba 2.41, O–Ba 2.45 | 1.90 | 0.60 | yes |
| split | split | −332.2136 | −314.9180 | −1.994 | O–H 0.96 | H–Ba 2.41, O–Ba 2.45 | 1.90 | 0.59 | yes |
| split | split | −332.2134 | −314.9180 | −1.993 | O–H 0.96 | H–Ba 2.40, O–Ba 2.45 | 1.89 | 0.61 | yes |
| split | split | −332.2120 | −314.9180 | −1.992 | O–H 0.96 | H–Ba 2.41, O–Ba 2.45 | 1.90 | 0.59 | yes |
| split | split | −331.7353 | −314.9180 | −1.515 | O–H 0.96 | H–Ge 1.72, O–Ba 2.49 | 0.26 | 0.32 | yes |
| split | split | −331.7272 | −314.9180 | −1.507 | O–H 0.96 | H–Ge 1.73, O–Ba 2.48 | 0.26 | 0.33 | yes |
| split | split | −331.7227 | −314.9180 | −1.503 | O–H 0.96 | H–Ge 1.73, O–Ba 2.49 | 0.25 | 0.32 | yes |
| split | split | −331.5811 | −314.9180 | −1.361 | O–H 0.96 | H–Ge 1.66, O–Ba 2.50 | 1.37 | 0.51 | yes |
| split | split | −331.5758 | −314.9180 | −1.356 | O–H 0.96 | H–Ge 1.67, O–Ba 2.50 | 1.39 | 0.47 | yes |
| split | split | −331.4690 | −314.9180 | −1.249 | O–H 0.96 | H–Ge 1.59, O–Ba 2.51 | 1.45 | 0.24 | yes |
| split | split | −331.2494 | −314.9180 | −1.029 | O–H 0.96 | H–Ba 2.43, O–Ba 2.49 | 1.06 | 0.64 | yes |
| whole | whole | −331.1581 | −314.9180 | −0.938 | O–H 0.96, O–H 1.00 | H–Ge 2.35, O–Ba 2.90 | 1.77 | 0.07 | yes |
| whole | whole | −331.1580 | −314.9180 | −0.938 | O–H 0.96, O–H 1.00 | H–Ge 2.36, O–Ba 2.90 | 1.78 | 0.05 | yes |
| whole | whole | −331.1574 | −314.9180 | −0.937 | O–H 0.96, O–H 1.00 | H–Ge 2.37, O–Ba 2.91 | 1.79 | 0.07 | yes |
| whole | whole | −331.1573 | −314.9180 | −0.937 | O–H 0.96, O–H 1.00 | H–Ge 2.36, O–Ba 2.92 | 1.77 | 0.07 | yes |
| whole | whole | −331.1569 | −314.9180 | −0.937 | O–H 0.96, O–H 1.00 | H–Ge 2.38, O–Ba 2.90 | 1.81 | 0.05 | yes |
| whole | whole | −331.1567 | −314.9180 | −0.937 | O–H 0.96, O–H 1.00 | H–Ge 2.37, O–Ba 2.90 | 1.79 | 0.06 | yes |
| whole | whole | −331.1565 | −314.9180 | −0.937 | O–H 0.96, O–H 1.00 | H–Ge 2.37, O–Ba 2.90 | 1.80 | 0.06 | yes |
| whole | whole | −331.1560 | −314.9180 | −0.936 | O–H 0.96, O–H 1.00 | H–Ge 2.38, O–Ba 2.90 | 1.80 | 0.05 | yes |
| whole | whole | −331.1556 | −314.9180 | −0.936 | O–H 0.96, O–H 1.00 | H–Ge 2.33, O–Ba 2.88 | 1.75 | 0.08 | yes |
| whole | whole | −331.0305 | −314.9180 | −0.811 | O–H 0.98, O–H 0.98 | H–Ge 2.61, O–Ba 2.84 | 1.16 | 0.12 | yes |
| whole | whole | −331.0277 | −314.9180 | −0.808 | O–H 0.98, O–H 0.98 | H–Ge 2.66, O–Ba 2.86 | 1.17 | 0.12 | yes |
| whole | whole | −330.9249 | −314.9180 | −0.705 | O–H 0.96, O–H 0.97 | O–Ba 2.79, H–Ba 3.02 | 1.83 | 0.11 | yes |
| whole | whole | −330.8285 | −314.9180 | −0.609 | O–H 0.97, O–H 0.97 | O–Ba 2.92, H–Ba 3.48 | 2.66 | 0.04 | yes |
| whole | whole | −330.7255 | −314.9180 | −0.506 | O–H 0.96, O–H 0.96 | O–Ba 2.83, H–Ba 3.42 | 3.15 | 0.06 | yes |

### CO₂

| Started | Ended | Energy (eV) | E_slab (eV) | Adsorption energy (eV) | Its bonds (Å) | Closest contacts (Å) | Height (Å) | Face's largest move (Å) | Counts |
| --- | --- | --- | --- | --- | --- | --- | --- | --- | --- |
| whole | whole | −340.7610 | −314.9180 | −1.086 | C–O 1.22, C–O 1.29 | C–Ge 2.12, O–Ba 2.64 | 1.15 | 0.28 | yes |
| whole | whole | −340.7570 | −314.9180 | −1.082 | C–O 1.22, C–O 1.29 | C–Ge 2.12, O–Ba 2.64 | 1.14 | 0.29 | yes |
| whole | whole | −340.5652 | −314.9180 | −0.890 | C–O 1.24, C–O 1.27 | C–Ge 2.14, O–Ba 2.62 | 0.73 | 0.69 | yes, though still falling |
| whole | whole | −340.1968 | −314.9180 | −0.522 | C–O 1.16, C–O 1.17 | O–Ba 5.89, C–Ba 6.18 | 5.10 | 0.04 | no: it left the face |
| whole | whole | −340.1850 | −314.9180 | −0.510 | C–O 1.16, C–O 1.17 | O–Ba 5.33, C–Ba 6.12 | 5.00 | 0.03 | no: it left the face |
| whole | whole | −340.1627 | −314.9180 | −0.488 | C–O 1.16, C–O 1.16 | O–Ba 3.07, C–Ge 3.86 | 1.87 | 0.09 | yes |
| whole | whole | −340.1178 | −314.9180 | −0.443 | C–O 1.16, C–O 1.17 | O–Ba 2.96, C–Ba 3.85 | 2.50 | 0.05 | yes |
| whole | whole | −340.1087 | −314.9180 | −0.434 | C–O 1.16, C–O 1.17 | O–Ba 2.99, C–Ba 3.92 | 2.72 | 0.04 | yes |
| whole | whole | −340.0598 | −314.9180 | −0.385 | C–O 1.16, C–O 1.17 | O–Ba 3.05, C–Ba 3.74 | 2.72 | 0.07 | yes |
| whole | whole | −340.0476 | −314.9180 | −0.373 | C–O 1.16, C–O 1.17 | C–Ge 3.61, O–Ba 3.61 | 2.23 | 0.04 | yes |
| whole | whole | −340.0393 | −314.9180 | −0.364 | C–O 1.16, C–O 1.17 | O–Ba 3.40, C–Ba 3.69 | 2.33 | 0.05 | yes |
| whole | whole | −339.9964 | −314.9180 | −0.321 | C–O 1.16, C–O 1.17 | O–Ba 3.22, C–Ba 4.23 | 3.66 | 0.04 | yes |
| whole | whole | −339.9234 | −314.9180 | −0.248 | C–O 1.16, C–O 1.17 | O–Ba 3.09, C–Ba 4.26 | 4.21 | 0.04 | yes |
| whole | whole | −339.8661 | −314.9180 | −0.191 | C–O 1.17, C–O 1.17 | O–Ba 3.06, C–Ba 3.65 | 3.33 | 0.04 | yes |

### CO

| Started | Ended | Energy (eV) | E_slab (eV) | Adsorption energy (eV) | Its bonds (Å) | Closest contacts (Å) | Height (Å) | Face's largest move (Å) | Counts |
| --- | --- | --- | --- | --- | --- | --- | --- | --- | --- |
| whole | whole | −331.5631 | −314.9180 | −0.606 | O–C 1.15 | C–Ba 2.96, O–Ba 3.65 | 2.34 | 0.08 | yes |
| whole | whole | −331.5627 | −314.9180 | −0.605 | O–C 1.15 | C–Ba 2.95, O–Ba 3.63 | 2.31 | 0.07 | yes |
| whole | whole | −331.5619 | −314.9180 | −0.604 | O–C 1.16 | C–Ba 2.91, O–Ba 3.15 | 2.05 | 0.10 | yes |
| whole | whole | −331.5569 | −314.9180 | −0.599 | O–C 1.15 | C–Ba 2.90, O–Ba 3.25 | 2.07 | 0.08 | yes |
| whole | whole | −331.5555 | −314.9180 | −0.598 | O–C 1.15 | C–Ba 2.92, O–Ba 3.26 | 2.19 | 0.09 | yes |
| whole | whole | −331.5546 | −314.9180 | −0.597 | O–C 1.15 | C–Ba 2.91, O–Ba 3.52 | 2.04 | 0.07 | yes |
| whole | whole | −331.5536 | −314.9180 | −0.596 | O–C 1.15 | C–Ba 2.94, O–Ba 3.58 | 2.12 | 0.09 | yes |
| whole | whole | −331.5533 | −314.9180 | −0.596 | O–C 1.15 | C–Ba 2.92, O–Ba 3.24 | 2.24 | 0.09 | yes |
| whole | whole | −331.4901 | −314.9180 | −0.533 | O–C 1.16 | C–Ba 2.87, O–Ba 3.04 | 2.54 | 0.12 | yes |
| whole | whole | −331.4790 | −314.9180 | −0.522 | O–C 1.14 | C–Ba 2.94, O–Ge 3.84 | 1.74 | 0.06 | yes |
| whole | whole | −331.4775 | −314.9180 | −0.520 | O–C 1.14 | C–Ba 2.95, O–Ge 3.82 | 1.74 | 0.07 | yes |
| whole | whole | −331.4740 | −314.9180 | −0.517 | O–C 1.14 | C–Ba 2.97, O–Ba 4.11 | 2.11 | 0.05 | yes |
| whole | whole | −331.4660 | −314.9180 | −0.509 | O–C 1.14 | C–Ba 2.99, O–Ba 4.12 | 2.35 | 0.06 | yes |
| whole | whole | −331.2500 | −314.9180 | −0.293 | O–C 1.17 | O–Ba 2.85, C–Ba 3.14 | 2.00 | 0.05 | yes |

### NH₃

| Started | Ended | Energy (eV) | E_slab (eV) | Adsorption energy (eV) | Its bonds (Å) | Closest contacts (Å) | Height (Å) | Face's largest move (Å) | Counts |
| --- | --- | --- | --- | --- | --- | --- | --- | --- | --- |
| whole | whole | −336.5020 | −314.9180 | −0.807 | N–H 1.01, N–H 1.02, N–H 1.02 | N–Ba 2.95, H–Ge 2.97 | 1.86 | 0.12 | yes |
| whole | whole | −336.4991 | −314.9180 | −0.804 | N–H 1.01, N–H 1.02, N–H 1.02 | N–Ba 2.96, H–Ge 3.06 | 1.94 | 0.13 | yes |
| whole | whole | −336.4985 | −314.9180 | −0.804 | N–H 1.01, N–H 1.02, N–H 1.02 | N–Ba 2.96, H–Ge 2.98 | 1.92 | 0.13 | yes |
| whole | whole | −336.4934 | −314.9180 | −0.799 | N–H 1.01, N–H 1.02, N–H 1.02 | H–Ge 2.91, N–Ba 2.95 | 1.86 | 0.14 | yes |
| whole | whole | −336.4928 | −314.9180 | −0.798 | N–H 1.01, N–H 1.02, N–H 1.02 | N–Ba 2.95, H–Ge 3.01 | 1.90 | 0.14 | yes |
| whole | whole | −336.4917 | −314.9180 | −0.797 | N–H 1.01, N–H 1.02, N–H 1.02 | H–Ge 2.88, N–Ba 2.95 | 1.84 | 0.13 | yes |
| whole | whole | −336.4659 | −314.9180 | −0.771 | N–H 1.01, N–H 1.01, N–H 1.02 | H–Ge 2.95, N–Ba 2.96 | 1.87 | 0.12 | yes |
| whole | whole | −336.4587 | −314.9180 | −0.764 | N–H 1.01, N–H 1.01, N–H 1.02 | N–Ba 2.96, H–Ge 2.98 | 1.91 | 0.12 | yes |
| whole | whole | −336.4433 | −314.9180 | −0.749 | N–H 1.01, N–H 1.02, N–H 1.02 | H–Ba 3.08, N–Ba 3.15 | 2.05 | 0.08 | yes |
| whole | whole | −336.4414 | −314.9180 | −0.747 | N–H 1.01, N–H 1.02, N–H 1.02 | H–Ge 2.87, N–Ba 3.02 | 2.04 | 0.11 | yes |
| whole | whole | −336.4211 | −314.9180 | −0.726 | N–H 1.01, N–H 1.02, N–H 1.02 | H–Ge 2.76, N–Ba 3.19 | 2.16 | 0.07 | yes |
| whole | whole | −336.4142 | −314.9180 | −0.719 | N–H 1.02, N–H 1.02, N–H 1.03 | H–Ge 2.75, N–Ba 3.11 | 2.21 | 0.06 | yes |
| whole | whole | −336.4095 | −314.9180 | −0.715 | N–H 1.01, N–H 1.02, N–H 1.02 | H–Ge 2.75, N–Ba 3.04 | 2.14 | 0.09 | yes |
| whole | whole | −336.2161 | −314.9180 | −0.521 | N–H 1.01, N–H 1.01, N–H 1.01 | N–Ba 3.04, H–Ba 3.54 | 3.23 | 0.09 | yes |

For the most strongly bound try, H₂O, split, E = −332.2148 − (−314.9180) − (−15.3019) = −1.995 eV. The whole search took 6 minutes on a machine with 60 CPU cores.

## Result

| Molecule | PET-MAD (eV) | Closest contacts (Å) |
| --- | --- | --- |
| H₂O, split | −1.99 | H–Ba 2.40, O–Ba 2.44 |
| CO₂ | −1.09 | C–Ge 2.12, O–Ba 2.64 |
| H₂O | −0.94 | H–Ge 2.35, O–Ba 2.90 |
| NH₃ | −0.81 | N–Ba 2.95, H–Ge 2.97 |
| CO | −0.61 | C–Ba 2.96, O–Ba 3.65 |

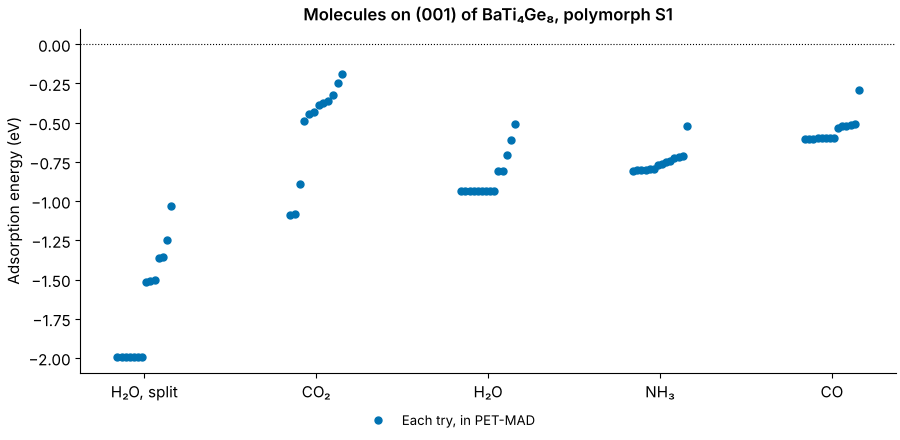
The adsorption energy at the end of each try that counts. Below zero the molecule is bound.

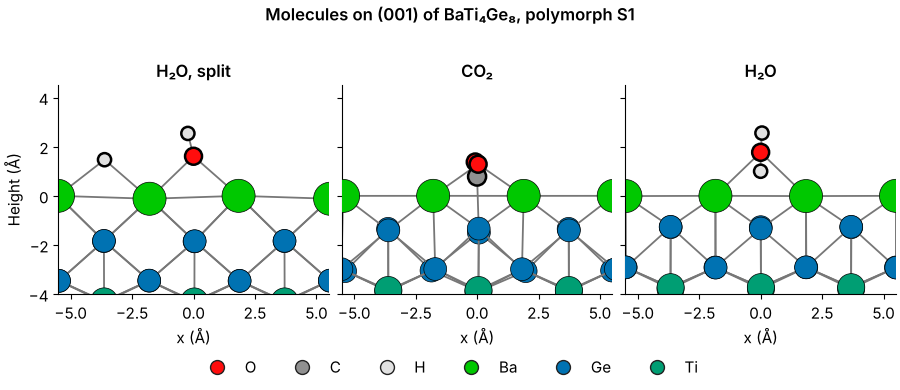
The geometries of the most strongly bound molecules in PET-MAD, seen along y, with a slice of the slab 7.2 Å deep. The molecule's atoms have heavy outlines and are drawn in front, and heights are from the face's outermost atom, which can lie outside the slice.

## Limits

These are static energies at 0 K for one molecule in each cell, with no zero-point energy or entropy. No barrier to splitting was calculated, and a search from random starts can miss the lowest site. Molecules with a spin, such as O₂, were left out, as PET-MAD has none. A try of CO₂ that ended 5.3 Å from the slab still has −0.51 eV, so PET-MAD probably overbinds this molecule by about that much. No try has a value in DFT, so these have no error bar.
